# Ideal strength: NaInAgHgO2, polymorph F1

The nominal charges in NaInAgHgO2 are Na +1, In +1, Ag +1, Hg +1 and O -2.

## Ideal strength of NaInAgHgO2, polymorph F1

The ideal strength is the highest stress that a perfect crystal bears before it gives way. A real one fails at its flaws far sooner, but the ideal strength sets the limit, and shows which bonds go first and whether shear or tension is the easier way to fail.

This polymorph has several orderings, and the values are for one of them: F1-1, 36 atoms in Cm, standing for 70% of the weight at 300 K.

The settings and the unstrained structure are those of the elastic constants: VASP with plane waves up to 600 eV and r²SCAN+rVV10, in a cell of 36 atoms with a 13×5×2 k-mesh. In this calculation the cell at rest has no gap, so every cell's levels are filled by linear tetrahedra, whether or not its distortion opens one. There is no spin polarisation or spin–orbit coupling. A load is applied in steps, each to the last one's relaxed cell. One strain is imposed, and the other five and the atoms relax until those stresses match the unstrained cell's, to forces under 10 meV/Å, or 20 after eight points. A relaxation starts from a guess in the open learned potential PET-OMat, where that stays near the start. That guess could break a bond too soon, so where the stress falls by over 3% straight after its highest, the step is done again without it. A load ends once its stress has fallen by about 2% from its highest, or after twelve steps or 1,200 core-hours, or at a step that doesn't settle. So only the first peak is found, which may be a slip or a change of structure rather than a fracture. The first pull is across the most widely spaced planes. The shear slides the most widely spaced planes along their shortest repeat, in one sense only. The cell keeps whatever symmetry the load leaves it, so a weaker way of failing that breaks that symmetry, or needs a larger cell, would be missed. The numbers of k-points and of points in the Fourier grids stay as they were, so along a stretch the k-mesh gets finer and the grids coarser.

For each point the listings have VASP's last cycle, its energy in eV and its stress, and then the largest force. The stress is in kbar, in the order xx, yy, zz, xy, yz, zx, and is positive in compression. In the tables it is multiplied by −0.1 and resolved on the load. It is the true stress, and the strain is the engineering one. Normal stresses first have the finite basis's offset taken off, which is 0.326 GPa, with tension positive, times the unstrained volume over the cell's own. The unstrained cell keeps a stress of -0.118 -0.124 -0.111 0.000 -0.004 0.000 GPa, with tension positive and in the order xx, yy, zz, yz, xz, xy. Indices are the conventional cell's, and Cartesian directions refer to the frame that has x along a and y along b. The unstrained cell's last point was:

```
DAV:  14    -0.669679309789E+03   -0.12646E-07   -0.14378E-07 19800   0.473E-03
   1 F= -.66967931E+03 E0= -.66967931E+03  d E =0.000000E+00
  in kB      -2.07847    -2.01779    -2.14936     0.00000     0.00000     0.03668
```

### The pull across (0 0 1)

In Cartesian axes the pull is along (0.00, 0.00, 1.00). Each step adds a strain of 4% to the last cell.

Step 1:

```
point 1
DAV:  49    -0.669520704764E+03    0.30088E-06   -0.14809E-06 22755   0.217E-02
   1 F= -.66952070E+03 E0= -.66952070E+03  d E =0.000000E+00
  in kB       0.65229     1.19282   -23.94223     0.00000     0.00000     0.46608
  largest force 58.6 meV/Å
point 2
DAV:  13    -0.669527537827E+03    0.40227E-06   -0.38390E-06 30465   0.240E-02
   1 F= -.66952754E+03 E0= -.66952754E+03  d E =0.000000E+00
  in kB      -1.89695    -1.82307   -22.78059     0.00000     0.00000     0.15110
  largest force 13.4 meV/Å
point 3
DAV:  12    -0.669527638365E+03    0.53828E-07   -0.68884E-06 33330   0.247E-02
   1 F= -.66952764E+03 E0= -.66952764E+03  d E =0.000000E+00
  in kB      -2.09364    -2.05082   -23.05066     0.00000     0.00000     0.07883
  largest force 7.2 meV/Å
```

The last point's cell, positions and forces are:

```
  volume of cell :      572.93
      direct lattice vectors                 reciprocal lattice vectors
    -0.000000010 -3.203763437 -0.000000003    -0.059819993 -0.312132908 -0.017293594
    -8.355148450  1.601881744 -0.011280812    -0.119703065  0.000000000  0.012133643
    -2.169875471  1.601881744-21.406658702     0.000063081  0.000000000 -0.046720831

 POSITION                                       TOTAL-FORCE (eV/Angst)
 -----------------------------------------------------------------------------------
     -4.79821      1.60188    -19.73484        -0.000137      0.000000      0.000003
     -4.48941      0.00000     -1.45268        -0.001174      0.000000      0.003734
     -0.73752      0.00000     -3.78889         0.000390     -0.000000      0.000419
     -5.79691      0.00000    -17.44742         0.000603     -0.000000      0.000315
     -2.04609      0.00000    -19.70511         0.000474     -0.000000     -0.000673
     -1.73676     -1.60188     -1.47503         0.000260     -0.000000      0.002218
     -6.39131      0.00000     -3.75247        -0.000367     -0.000000      0.001526
     -2.92391     -1.60188    -17.35085         0.000207     -0.000000     -0.000326
     -7.63251      0.00000    -19.75248        -0.000871      0.000000     -0.001483
     -7.29513     -1.60188     -1.41429        -0.000328     -0.000000      0.002376
     -3.58920     -1.60188     -3.79802         0.001984     -0.000000      0.002898
     -8.54008      1.60188    -17.31880        -0.000293      0.000000      0.000560
     -5.73070      0.00000    -21.29625         0.001175     -0.000000     -0.002497
     -2.20068      0.00000    -15.90122        -0.007052      0.000000      0.001158
     -2.98523      1.60188    -21.25571         0.003592     -0.000000     -0.001698
     -7.45265      0.00000    -15.95943        -0.000664      0.000000     -0.000510
     -8.54182      1.60188    -21.28750        -0.002488      0.000000      0.000283
     -7.09282      1.60188     -5.19135        -0.004012      0.000000     -0.002476
     -1.61415     -1.60188    -10.43451        -0.001071      0.000000      0.001178
     -1.56545      0.00000     -5.86136         0.002303     -0.000000     -0.000054
     -7.59446      1.60188    -10.19912        -0.004348      0.000000     -0.003576
     -3.88727     -1.60188     -6.03651         0.005099     -0.000000     -0.000586
     -2.87727      0.00000     -8.30771         0.001006     -0.000000      0.002351
     -6.15269      0.00000    -12.05711        -0.002400      0.000000     -0.001832
     -6.66837      1.60188    -18.58511        -0.001203      0.000000      0.001074
     -2.64947      0.00000     -2.68317         0.000138     -0.000000      0.000243
     -3.91761      0.00000    -18.48761        -0.000774      0.000000      0.000539
     -8.22149      0.00000     -2.58252         0.001107     -0.000000     -0.000452
     -9.46415      0.00000    -18.56274         0.001275     -0.000000      0.001925
     -5.42581     -1.60188     -2.61556         0.002210     -0.000000     -0.001626
     -8.61790      0.00000     -7.90367         0.002941     -0.000000     -0.002914
     -4.96224      1.60188    -14.36099         0.001476     -0.000000     -0.000590
     -4.56432     -1.60188    -10.19337        -0.001272      0.000000      0.001652
     -5.74007      0.00000     -7.60784         0.000294     -0.000000      0.000620
     -8.34623      1.60188    -13.23520         0.001525     -0.000000     -0.001853
     -2.86082      0.00000    -12.59237         0.000397      0.000000     -0.001924
 -----------------------------------------------------------------------------------
    total drift:                               -0.020982      0.000032      0.000531
```

Step 2:

```
point 1
DAV:  42    -0.669168572804E+03    0.65629E-06   -0.34376E-06 31575   0.195E-02
   1 F= -.66916857E+03 E0= -.66916857E+03  d E =0.000000E+00
  in kB      -1.48826    -2.26267   -38.78945    -0.00000     0.00000     0.30713
  largest force 87.8 meV/Å
point 2
DAV:  17    -0.669176639811E+03    0.10862E-05   -0.15240E-06 25575   0.173E-02
   1 F= -.66917664E+03 E0= -.66917664E+03  d E =0.000000E+00
  in kB       0.76237     0.97089   -34.72286     0.00000     0.00000     0.23141
  largest force 66.2 meV/Å
point 3
DAV:  26    -0.669192043459E+03    0.11640E-06   -0.17326E-05 41505   0.263E-02
   1 F= -.66919204E+03 E0= -.66919204E+03  d E =0.000000E+00
  in kB      -2.11353    -0.99030   -31.79801     0.00000     0.00000    -0.00859
  largest force 70.3 meV/Å
point 4
DAV:  17    -0.669206656852E+03    0.17215E-07   -0.51235E-06 33555   0.241E-02
   1 F= -.66920666E+03 E0= -.66920666E+03  d E =0.000000E+00
  in kB      -2.58649    -1.67403   -29.46804     0.00000     0.00000    -0.13717
  largest force 54.7 meV/Å
point 5
DAV:  19    -0.669216457519E+03    0.43990E-06   -0.40521E-06 27345   0.248E-02
   1 F= -.66921646E+03 E0= -.66921646E+03  d E =0.000000E+00
  in kB      -2.35222    -2.18621   -26.92400     0.00000     0.00000    -0.23876
  largest force 34.4 meV/Å
point 6
DAV:  20    -0.669214557173E+03   -0.32247E-07   -0.14425E-06 23250   0.208E-02
   1 F= -.66921456E+03 E0= -.66921456E+03  d E =0.000000E+00
  in kB      -1.48544    -1.58918   -28.04381    -0.00000     0.00000     0.40073
  largest force 49.5 meV/Å
point 7
DAV:  17    -0.669217129507E+03   -0.53036E-06   -0.63383E-06 32775   0.210E-02
   1 F= -.66921713E+03 E0= -.66921713E+03  d E =0.000000E+00
  in kB      -1.45982    -1.51535   -26.80214    -0.00000     0.00000     0.28650
  largest force 19.5 meV/Å
point 8
DAV:  24    -0.669217101871E+03    0.10867E-05   -0.64046E-06 30420   0.614E-02
   1 F= -.66921710E+03 E0= -.66921710E+03  d E =0.000000E+00
  in kB      -1.13574    -1.18901   -26.35658    -0.00000     0.00000     0.30207
  largest force 23.5 meV/Å
point 9
DAV:  15    -0.669219072524E+03    0.88030E-06   -0.17519E-06 25905   0.199E-02
   1 F= -.66921907E+03 E0= -.66921907E+03  d E =0.000000E+00
  in kB      -2.22292    -2.09290   -28.28628     0.00000     0.00000    -0.08307
  largest force 16.8 meV/Å
point 10
DAV:  15    -0.669221021331E+03    0.95024E-06   -0.68178E-06 30345   0.222E-02
   1 F= -.66922102E+03 E0= -.66922102E+03  d E =0.000000E+00
  in kB      -2.19177    -2.11472   -28.28818     0.00000     0.00000    -0.18841
  largest force 24.5 meV/Å
point 11
DAV:  13    -0.669220114055E+03    0.80865E-07   -0.14458E-05 46020   0.366E-02
   1 F= -.66922011E+03 E0= -.66922011E+03  d E =0.000000E+00
  in kB      -2.02789    -1.93461   -27.95180     0.00000     0.00000     0.00617
  largest force 20.6 meV/Å
point 12
DAV:  12    -0.669220536421E+03   -0.85573E-06   -0.12412E-05 38325   0.344E-02
   1 F= -.66922054E+03 E0= -.66922054E+03  d E =0.000000E+00
  in kB      -1.47626    -1.54274   -27.29988     0.00000     0.00000     0.08964
  largest force 23.2 meV/Å
point 13
DAV:  14    -0.669221784717E+03    0.29759E-06   -0.99087E-07 22935   0.171E-02
   1 F= -.66922178E+03 E0= -.66922178E+03  d E =0.000000E+00
  in kB      -1.93341    -1.93113   -27.19901     0.00000     0.00000     0.12461
  largest force 20.4 meV/Å
point 14
DAV:  15    -0.669221888683E+03    0.41387E-06   -0.15915E-06 24510   0.184E-02
   1 F= -.66922189E+03 E0= -.66922189E+03  d E =0.000000E+00
  in kB      -2.42658    -2.22356   -26.99931    -0.00000     0.00000     0.20547
  largest force 40.7 meV/Å
point 15
DAV:  14    -0.669222045506E+03   -0.95609E-06   -0.22657E-06 25800   0.252E-02
   1 F= -.66922205E+03 E0= -.66922205E+03  d E =0.000000E+00
  in kB      -1.87702    -1.74954   -27.13828     0.00000     0.00000     0.19591
  largest force 14.8 meV/Å
point 16
DAV:  12    -0.669222229945E+03   -0.87306E-06   -0.75300E-06 35610   0.222E-02
   1 F= -.66922223E+03 E0= -.66922223E+03  d E =0.000000E+00
  in kB      -1.87097    -1.68578   -27.12266     0.00000     0.00000     0.14893
  largest force 10.9 meV/Å
```

The last point's cell, positions and forces are:

```
  volume of cell :      592.90
      direct lattice vectors                 reciprocal lattice vectors
     0.000000000 -3.198576860  0.000000000    -0.060422725 -0.312639040 -0.018082991
    -8.331487393  1.599288430  0.188639830    -0.119827773  0.000000000  0.008780861
    -1.627647828  1.599288430-22.211651347    -0.001017677 -0.000000000 -0.044946842

 POSITION                                       TOTAL-FORCE (eV/Angst)
 -----------------------------------------------------------------------------------
     -4.12284      1.59929    -20.58739         0.000055     -0.000000      0.000392
     -4.41240     -0.00000     -1.45527         0.004497      0.000000     -0.004428
     -0.72324      0.00000     -3.87549        -0.002724      0.000000     -0.004694
     -5.06085      0.00000    -18.26708         0.000032     -0.000000      0.004484
     -9.69977      1.59929    -20.40740        -0.001775      0.000000     -0.000400
     -1.66899     -1.59929     -1.53926         0.001236      0.000000     -0.001571
     -6.36192     -0.00000     -3.71333         0.001193      0.000000     -0.001433
     -2.20875     -1.59929    -18.22773        -0.000682     -0.000000      0.000102
     -6.95466      0.00000    -20.51530         0.000549     -0.000000      0.002313
     -7.20584     -1.59929     -1.34330         0.001410      0.000000     -0.002524
     -3.56803     -1.59929     -3.83425        -0.002391      0.000000     -0.008311
     -7.79078      1.59929    -18.03429         0.001200     -0.000000      0.004979
     -5.08076      0.00000    -22.12083        -0.000461     -0.000000      0.003721
     -1.54309      0.00000    -16.77593         0.010689     -0.000000      0.002363
     -2.33532      1.59929    -22.13603         0.003692     -0.000000     -0.000018
     -6.63460      0.00000    -16.69927        -0.002415      0.000000     -0.007676
     -7.88808      1.59929    -22.02751         0.005658      0.000000     -0.007016
     -7.08626      1.59929     -5.14205        -0.005237      0.000000     -0.002013
     -1.67423     -1.59929    -10.52318        -0.000591     -0.000000      0.007430
     -1.60497      0.00000     -5.91824         0.004062     -0.000000      0.001019
     -7.63390      1.59929    -10.04804         0.003238     -0.000000      0.001132
     -3.92300     -1.59929     -6.07563         0.004159     -0.000000      0.007586
     -2.92522      0.00000     -8.37200         0.001094     -0.000000     -0.000108
     -6.37179     -0.00000    -11.97800        -0.001905     -0.000000      0.006289
     -5.96036      1.59929    -19.37391         0.000405      0.000000     -0.001856
     -2.60648     -0.00000     -2.72804        -0.002692     -0.000000      0.000804
     -3.21693      0.00000    -19.35995        -0.002212      0.000000     -0.001643
     -8.15785      0.00000     -2.49023        -0.001872     -0.000000      0.005080
     -8.74355      0.00000    -19.25733        -0.001113      0.000000     -0.002799
     -5.37221     -1.59929     -2.59675        -0.009567     -0.000000      0.005308
     -8.67281     -0.00000     -7.76723        -0.001995      0.000000     -0.002731
     -4.76548      1.59929    -14.06893        -0.000128     -0.000000      0.002626
     -4.57405     -1.59929    -10.31087        -0.001586      0.000000     -0.000092
     -5.78151      0.00000     -7.65558        -0.000247     -0.000000      0.003561
     -7.97667      1.59929    -13.89924        -0.002054      0.000000     -0.004740
     -2.34339     -0.00000    -12.85819        -0.001520      0.000000     -0.005133
 -----------------------------------------------------------------------------------
    total drift:                               -0.023905      0.000206     -0.036725
```

The table follows the longest of each kind of bond that the unstrained crystal has, which are the contacts within 1.2 times an atom's nearest distance and under 1 Å longer than the sum of the covalent radii, or else under 1.1 times that sum, counting only a cation's distances to anions. Together, the steps are:

| strain (%) | stress (GPa) | energy (meV/atom) | volume (Å³/atom) | space group | longest Ag–O (Å) | longest In–O (Å) | longest Na–O (Å) |
| --- | --- | --- | --- | --- | --- | --- | --- |
| 0.00 | -0.111 | 0.00 | 15.472 | Cm | 2.266 | 2.249 | 2.444 |
| 4.00 | 1.988 | 4.21 | 15.915 | Cm | 2.258 | 2.260 | 2.461 |
| 8.18 | 2.406 | 12.70 | 16.469 | Cm | 2.269 | 2.268 | 2.537 |

In the relaxed steps the other five stresses stay within 0.013 GPa of the unstrained cell's. The first step's rise in stress over its strain is 52.5 GPa, where the elastic tensor, calculated separately, gives 69.7 for a very small one. The work of a step is the mean of stress times volume at its two ends, times its logarithmic strain, summed over the components. Up to step 2 that comes to 12.6 meV per atom, against a rise in energy of 12.7.

The stress was at its highest in the last relaxed step, and the next step did not finish, so that stress, 2.41 GPa at a strain of 8.2%, is only a lower bound on this path's strength.

### The shear on (0 0 1) along [0 −1 0]

In Cartesian axes the plane's normal is (0.00, 0.00, 1.00), and the side that it faces slides along (0.00, -1.00, 0.00). Each step adds a strain of 5.3% to the last cell.

Step 1:

```
point 1
DAV:  39    -0.669629882317E+03   -0.38576E-06   -0.12775E-06 21780   0.183E-02
   1 F= -.66962988E+03 E0= -.66962988E+03  d E =0.000000E+00
  in kB      -2.02268    -2.17536    -2.15285     0.03631     5.37470     0.15670
  largest force 23.6 meV/Å
point 2
DAV:  52    -0.669632304466E+03   -0.64925E-06   -0.28896E-06 26040   0.261E-02
   1 F= -.66963230E+03 E0= -.66963230E+03  d E =0.000000E+00
  in kB      -2.03727    -1.92525    -1.90505     0.09698     4.98542    -0.11239
  largest force 21.8 meV/Å
point 3
DAV:  22    -0.669633217518E+03   -0.15509E-05   -0.42333E-06 32220   0.182E-02
   1 F= -.66963322E+03 E0= -.66963322E+03  d E =0.000000E+00
  in kB      -2.12317    -1.93278    -2.01057     0.05418     4.33037    -0.15877
  largest force 45.4 meV/Å
point 4
DAV:  19    -0.669634946403E+03    0.15991E-05   -0.83146E-06 34950   0.191E-02
   1 F= -.66963495E+03 E0= -.66963495E+03  d E =0.000000E+00
  in kB      -2.12211    -1.94916    -2.19993    -0.14655     3.34711    -0.05236
  largest force 50.1 meV/Å
point 5
DAV:  19    -0.669637167576E+03    0.94916E-06   -0.12852E-06 23880   0.150E-02
   1 F= -.66963717E+03 E0= -.66963717E+03  d E =0.000000E+00
  in kB      -1.76987    -1.76129    -2.27580    -0.37995     2.26338     0.25779
  largest force 58.5 meV/Å
point 6
DAV:  19    -0.669632080557E+03    0.90640E-06   -0.55631E-06 33420   0.183E-02
   1 F= -.66963208E+03 E0= -.66963208E+03  d E =0.000000E+00
  in kB      -1.80086    -2.76118    -2.57332    -0.05617     2.09139     0.75516
  largest force 108.1 meV/Å
point 7
DAV:  45    -0.669640620872E+03    0.12513E-05   -0.13335E-06 20025   0.168E-02
   1 F= -.66964062E+03 E0= -.66964062E+03  d E =0.000000E+00
  in kB      -2.19491    -2.18210    -2.46779    -0.15588     2.06233     0.18862
  largest force 38.4 meV/Å
point 8
DAV:  32    -0.669640358096E+03    0.31010E-07   -0.44197E-07 22950   0.107E-02
   1 F= -.66964036E+03 E0= -.66964036E+03  d E =0.000000E+00
  in kB      -0.98756    -0.94232    -1.18275    -0.16068     2.06110     0.18529
  largest force 37.5 meV/Å
point 9
DAV:  16    -0.669644653335E+03   -0.24040E-06   -0.19104E-06 27150   0.191E-02
   1 F= -.66964465E+03 E0= -.66964465E+03  d E =0.000000E+00
  in kB      -3.21973    -3.17637    -3.25077    -0.00202     2.06926    -0.04983
  largest force 28.2 meV/Å
point 10
DAV:  15    -0.669645116384E+03   -0.17127E-05   -0.82449E-06 36300   0.335E-02
   1 F= -.66964512E+03 E0= -.66964512E+03  d E =0.000000E+00
  in kB      -2.69775    -2.58685    -2.68414     0.04754     1.69073    -0.03548
  largest force 26.2 meV/Å
point 11
DAV:  37    -0.669629387207E+03   -0.10515E-05   -0.14938E-06 21495   0.175E-02
   1 F= -.66962939E+03 E0= -.66962939E+03  d E =0.000000E+00
  in kB       0.65146     0.98613     0.91156     0.14751     0.17178     0.23847
  largest force 104.2 meV/Å
point 12
DAV:  38    -0.669645138933E+03    0.14382E-05   -0.67524E-06 36825   0.201E-02
   1 F= -.66964514E+03 E0= -.66964514E+03  d E =0.000000E+00
  in kB      -2.52190    -2.38037    -2.44786     0.05160     1.70314    -0.02405
  largest force 20.5 meV/Å
point 13
DAV:  17    -0.669648261260E+03    0.39814E-07   -0.26836E-06 25080   0.266E-02
   1 F= -.66964826E+03 E0= -.66964826E+03  d E =0.000000E+00
  in kB      -2.16079    -2.15715    -2.49892    -0.13673     1.73963    -0.07011
  largest force 24.0 meV/Å
point 14
DAV:  14    -0.669647736542E+03    0.23565E-06   -0.91511E-06 41625   0.379E-02
   1 F= -.66964774E+03 E0= -.66964774E+03  d E =0.000000E+00
  in kB      -2.09260    -2.06053    -2.18938     0.03885     1.20322     0.03780
  largest force 19.2 meV/Å
```

The last point's cell, positions and forces are:

```
  volume of cell :      557.71
      direct lattice vectors                 reciprocal lattice vectors
    -0.000496275 -3.215819148  0.000000243    -0.059344582 -0.310953605 -0.034580295
    -8.417787060  1.606618337 -0.000974711    -0.118794014  0.000018334  0.012482248
    -2.164356564  2.704178698-20.602232310     0.000005620 -0.000000005 -0.048539020

 POSITION                                       TOTAL-FORCE (eV/Angst)
 -----------------------------------------------------------------------------------
     -4.81031      2.76175    -18.90086         0.001808      0.003796      0.003780
     -4.52785      0.06859     -1.37763        -0.000537      0.003532      0.001631
     -0.74436      0.07965     -3.66435         0.000735      0.002745      0.000715
     -5.81370      1.15337    -16.64092         0.002759      0.004504     -0.004994
     -2.04357      1.15319    -18.89207         0.001468      0.004833      0.005281
     -1.74756     -1.53793     -1.38259         0.001367      0.003896      0.001229
     -6.44838      0.07201     -3.65726         0.000334      0.003807     -0.000631
     -2.92009     -0.44943    -16.54601         0.001612      0.003907     -0.004040
     -7.66073      1.14935    -18.93274         0.001699      0.004424     -0.000554
     -7.34193     -1.53985     -1.32992         0.000902      0.003634      0.001130
     -3.60798     -1.53380     -3.69104         0.000577      0.003552      0.001021
     -8.57762      2.74925    -16.54796         0.001165      0.002937      0.004329
     -5.74881      1.15846    -20.46479         0.000645     -0.000038      0.001688
     -2.09889      1.18370    -15.10137        -0.015183     -0.009634     -0.006881
     -2.98512      2.76702    -20.42599         0.006101      0.004025     -0.000078
     -7.54090      1.09923    -15.19608         0.000256     -0.004505      0.000502
     -8.57295      2.76415    -20.45933         0.001714      0.004110      0.004333
     -7.18452      1.68965     -5.09168         0.002135     -0.000353     -0.002298
     -1.48945     -1.34086    -10.16501        -0.001577     -0.007380      0.000173
     -1.66511      0.26306     -5.68280        -0.004510     -0.018002     -0.003389
     -7.48723      1.88228     -9.73298        -0.002159     -0.010522      0.001336
     -3.97700     -1.36197     -5.93454        -0.005929     -0.014424     -0.002658
     -2.88912      0.25528     -8.14754        -0.002658     -0.008249      0.000335
     -6.20520      0.30472    -11.73631        -0.000866     -0.003437     -0.000775
     -6.69692      2.75757    -17.78930         0.006021      0.004068      0.001423
     -2.66973      0.07014     -2.58557         0.000507      0.003737      0.000575
     -3.91493      1.15464    -17.68087        -0.000539      0.003688     -0.001741
     -8.28130      0.07230     -2.48370         0.000198      0.003100     -0.001550
     -9.51346      1.14955    -17.76670        -0.002678      0.004815     -0.001830
     -5.46610     -1.53855     -2.54840         0.000941      0.002978     -0.001671
     -8.70912      0.24795     -7.59513         0.003611      0.000245      0.002136
     -4.99069     -0.45008    -14.23592         0.001411      0.007261     -0.001330
     -4.51015      1.87906     -9.99703        -0.002903     -0.006300     -0.003514
     -5.79252      0.21865     -7.49524        -0.003437     -0.000128     -0.000366
     -8.50134      1.98811    -12.52918         0.007899      0.003318      0.008371
     -2.95541      0.24209    -12.19610        -0.002889     -0.003940     -0.001689
 -----------------------------------------------------------------------------------
    total drift:                               -0.007030     -0.028229      0.001151
```

The table follows the longest of each kind of bond that the unstrained crystal has, which are the contacts within 1.2 times an atom's nearest distance and under 1 Å longer than the sum of the covalent radii, or else under 1.1 times that sum, counting only a cation's distances to anions. Together, the steps are:

| strain (%) | stress (GPa) | energy (meV/atom) | volume (Å³/atom) | space group | longest Ag–O (Å) | longest In–O (Å) | longest Na–O (Å) |
| --- | --- | --- | --- | --- | --- | --- | --- |
| 0.00 | 0.000 | 0.00 | 15.472 | Cm | 2.266 | 2.249 | 2.444 |
| 5.33 | 0.120 | 0.88 | 15.492 | P1 | 2.280 | 2.253 | 2.453 |

In the relaxed steps the other five stresses stay within 0.005 GPa of the unstrained cell's. The first step's rise in stress over its strain is 2.3 GPa, where the elastic tensor, calculated separately, gives 9.7 for a very small one. The work of a step is the mean of stress times volume at its two ends, times its logarithmic strain, summed over the components. Up to step 1 that comes to 0.3 meV per atom, against a rise in energy of 0.9.

The stress was at its highest in the last relaxed step, and the next step did not finish, so that stress, 0.12 GPa at a strain of 5.3%, is only a lower bound on this path's strength.

### All the loads

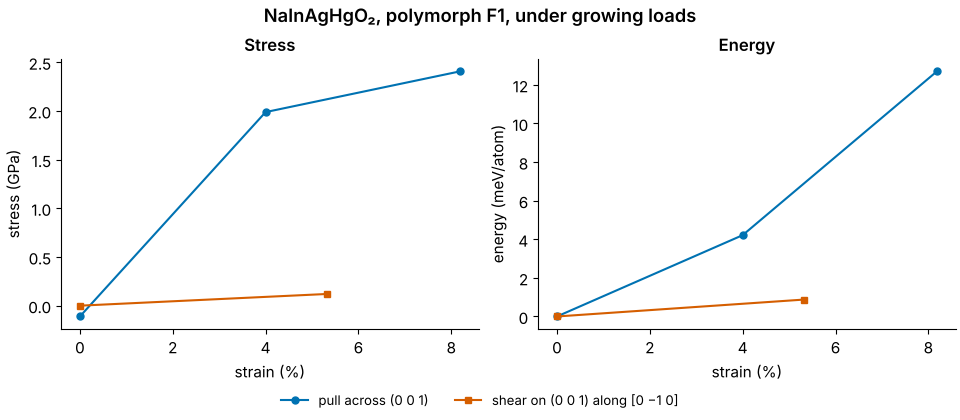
The stress (left) and the energy (right) of polymorph F1 along each load, with the other strains and the atoms relaxed at every step. A curve that ends without a peak gives only a lower bound on its strength.

These strengths are for a perfect crystal at 0 K, with its symmetry kept, and along these loads alone. The weakest direction may be another, and vibrations and flaws would lower them all. Their ranges come from the steps' size alone, and leave out the k-mesh and the functional's error.
